# Phonon polaritons: CsNa5O3, polymorph S1

The nominal charges in CsNa5O3 are Cs +1, Na +1 and O -2.

The modes are from r²SCAN+rVV10, and the response to a field from r²SCAN, in our DFT code.

Light and a polar vibration of the same frequency mix into a phonon polariton. Its wave vector is k = 2πν√ε(ν), where ε(ν) is ε∞ plus each mode's S/(ν₀² − ν²). The strengths S follow from the Born charges and the modes, and are printed in the log of the infrared spectrum.

With ε∞ of 3.216, 3.216 and 3.104 along x, y and z, and without damping, these give the following. A dash marks a negative permittivity, at which no wave travels.

| cm⁻¹ | ε xx | ε yy | ε zz | k/2π along x, y, z's fields (cm⁻¹) |
| --- | --- | --- | --- | --- |
| 5.4 | 13.35 | 13.35 | 6.65 | 20 20 14 |
| 10.4 | 13.66 | 13.66 | 6.66 | 38 38 27 |
| 15.4 | 14.26 | 14.26 | 6.67 | 58 58 40 |
| 20.4 | 15.34 | 15.34 | 6.68 | 80 80 53 |
| 25.4 | 17.43 | 17.43 | 6.70 | 106 106 66 |
| 30.4 | 22.65 | 22.65 | 6.73 | 145 145 79 |
| 35.4 | 55.07 | 55.07 | 6.77 | 263 263 92 |
| 40.4 | -17.72 | -17.72 | 6.81 | – – 105 |
| 45.4 | -0.21 | -0.21 | 6.86 | – – 119 |
| 50.4 | 4.11 | 4.11 | 6.93 | 102 102 133 |
| 55.4 | 6.28 | 6.28 | 7.02 | 139 139 147 |
| 60.4 | 7.86 | 7.86 | 7.14 | 169 169 161 |
| 65.4 | 9.44 | 9.44 | 7.33 | 201 201 177 |
| 70.4 | 11.67 | 11.67 | 7.64 | 240 240 195 |
| 75.4 | 16.80 | 16.80 | 8.34 | 309 309 218 |
| 80.4 | 74.44 | 74.44 | 11.82 | 694 694 276 |
| 85.4 | -8.16 | -8.16 | 2.06 | – – 123 |
| 90.4 | 0.32 | 0.32 | 5.20 | 51 51 206 |
| 95.4 | 2.92 | 2.92 | 5.89 | 163 163 232 |
| 100.4 | 4.26 | 4.26 | 6.22 | 207 207 250 |
| 105.4 | 5.13 | 5.13 | 6.44 | 239 239 267 |
| 110.4 | 5.79 | 5.79 | 6.61 | 266 266 284 |
| 115.4 | 6.39 | 6.39 | 6.75 | 292 292 300 |
| 120.4 | 7.08 | 7.08 | 6.89 | 320 320 316 |
| 125.4 | 8.54 | 8.54 | 7.02 | 367 367 332 |
| 130.4 | -1.52 | -1.52 | 7.16 | – – 349 |
| 135.4 | 5.63 | 5.63 | 7.31 | 321 321 366 |
| 140.4 | 6.50 | 6.50 | 7.48 | 358 358 384 |
| 145.4 | 6.98 | 6.98 | 7.67 | 384 384 403 |
| 150.4 | 7.35 | 7.35 | 7.90 | 408 408 423 |
| 155.4 | 7.68 | 7.68 | 8.18 | 431 431 444 |
| 160.4 | 7.99 | 7.99 | 8.54 | 453 453 469 |
| 165.4 | 8.30 | 8.30 | 9.05 | 477 477 498 |
| 170.4 | 8.63 | 8.63 | 9.88 | 500 500 536 |
| 175.4 | 8.98 | 8.98 | 11.56 | 525 525 596 |
| 180.4 | 9.36 | 9.36 | 17.70 | 552 552 759 |
| 185.4 | 9.78 | 9.78 | -16.13 | 580 580 – |
| 190.4 | 10.27 | 10.27 | 2.28 | 610 610 287 |
| 195.4 | 10.85 | 10.85 | 4.83 | 644 644 429 |
| 200.4 | 11.55 | 11.55 | 5.96 | 681 681 489 |
| 205.4 | 12.44 | 12.44 | 6.66 | 724 724 530 |
| 210.4 | 13.62 | 13.62 | 7.21 | 776 776 565 |
| 215.4 | 15.32 | 15.32 | 7.68 | 843 843 597 |
| 220.4 | 18.11 | 18.11 | 8.13 | 938 938 628 |
| 225.4 | 23.91 | 23.91 | 8.58 | 1102 1102 660 |
| 230.4 | 46.63 | 46.63 | 9.06 | 1573 1573 693 |
| 235.4 | -53.20 | -53.20 | 9.59 | – – 729 |
| 240.4 | -5.49 | -5.49 | 10.20 | – – 768 |
| 245.4 | 2.65 | 2.65 | 10.92 | 400 400 811 |
| 250.4 | 6.91 | 6.91 | 11.81 | 658 658 861 |
| 255.4 | 16.52 | 16.52 | 12.95 | 1038 1038 919 |
| 260.4 | 11.52 | 11.52 | 14.51 | 884 884 992 |
| 265.4 | 15.67 | 15.67 | 16.84 | 1051 1051 1089 |
| 270.4 | 22.12 | 22.12 | 20.85 | 1272 1272 1235 |
| 275.4 | 40.03 | 40.03 | 30.11 | 1742 1742 1511 |
| 280.4 | -194.35 | -194.35 | 85.80 | – – 2597 |
| 285.4 | -9.48 | -9.48 | -34.56 | – – – |
| 290.4 | 5.63 | 5.63 | -5.41 | 689 689 – |
| 295.4 | 17.26 | 17.26 | 2.76 | 1227 1227 491 |
| 300.4 | 41.18 | 41.18 | 7.91 | 1928 1928 845 |
| 305.4 | -1552.29 | -1552.29 | 12.97 | – – 1100 |
| 310.4 | -25.96 | -25.96 | 20.07 | – – 1391 |
| 315.4 | 134.68 | 134.68 | 34.74 | 3660 3660 1859 |
| 320.4 | -31.51 | -31.51 | 103.20 | – – 3255 |
| 325.4 | -18.50 | -18.50 | -107.38 | – – – |
| 330.4 | -13.30 | -13.30 | -34.06 | – – – |
| 335.4 | -10.29 | -10.29 | -19.43 | – – – |
| 340.4 | -8.28 | -8.28 | -13.02 | – – – |
| 345.4 | -6.81 | -6.81 | -9.33 | – – – |
| 350.4 | -5.69 | -5.69 | -6.87 | – – – |
| 355.4 | -4.80 | -4.80 | -5.03 | – – – |
| 360.4 | -4.07 | -4.07 | -3.52 | – – – |
| 365.4 | -3.46 | -3.46 | -2.11 | – – – |
| 370.4 | -2.94 | -2.94 | -0.55 | – – – |
| 375.4 | -2.50 | -2.50 | 1.83 | – – 508 |
| 380.4 | -2.11 | -2.11 | 9.26 | – – 1157 |
| 385.4 | -1.77 | -1.77 | -27.27 | – – – |
| 390.4 | -1.47 | -1.47 | -7.62 | – – – |
| 395.4 | -1.20 | -1.20 | -4.67 | – – – |
| 400.4 | -0.96 | -0.96 | -3.33 | – – – |
| 405.4 | -0.74 | -0.74 | -2.51 | – – – |
| 410.4 | -0.55 | -0.55 | -1.91 | – – – |
| 415.4 | -0.37 | -0.37 | -1.44 | – – – |
| 420.4 | -0.20 | -0.20 | -1.02 | – – – |
| 425.4 | -0.05 | -0.05 | -0.54 | – – – |
| 430.4 | 0.09 | 0.09 | 2.35 | 132 132 659 |
| 435.4 | 0.22 | 0.22 | -0.94 | 206 206 – |
| 440.4 | 0.35 | 0.35 | -0.48 | 259 259 – |
| 445.4 | 0.46 | 0.46 | -0.22 | 301 301 – |
| 450.4 | 0.56 | 0.56 | -0.02 | 338 338 – |
| 455.4 | 0.66 | 0.66 | 0.14 | 370 370 172 |
| 460.4 | 0.75 | 0.75 | 0.29 | 400 400 247 |
| 465.4 | 0.84 | 0.84 | 0.42 | 427 427 301 |
| 470.4 | 0.92 | 0.92 | 0.54 | 452 452 344 |
| 475.4 | 1.00 | 1.00 | 0.64 | 475 475 381 |
| 480.4 | 1.07 | 1.07 | 0.74 | 497 497 414 |
| 485.4 | 1.14 | 1.14 | 0.83 | 518 518 443 |
| 490.4 | 1.20 | 1.20 | 0.92 | 538 538 470 |
| 495.4 | 1.27 | 1.27 | 1.00 | 557 557 495 |
| 500.4 | 1.32 | 1.32 | 1.07 | 576 576 519 |
| 505.4 | 1.38 | 1.38 | 1.14 | 593 593 540 |
| 510.4 | 1.43 | 1.43 | 1.21 | 611 611 561 |
| 515.4 | 1.48 | 1.48 | 1.27 | 627 627 581 |
| 520.4 | 1.53 | 1.53 | 1.33 | 644 644 600 |
| 525.4 | 1.58 | 1.58 | 1.38 | 660 660 618 |
| 530.4 | 1.62 | 1.62 | 1.44 | 675 675 636 |
| 535.4 | 1.66 | 1.66 | 1.49 | 690 690 652 |
| 540.4 | 1.70 | 1.70 | 1.53 | 705 705 669 |
| 545.4 | 1.74 | 1.74 | 1.58 | 719 719 685 |
| 550.4 | 1.78 | 1.78 | 1.62 | 734 734 700 |
| 555.4 | 1.81 | 1.81 | 1.66 | 748 748 716 |
| 560.4 | 1.85 | 1.85 | 1.70 | 761 761 730 |

Where some of the whole tensor's principal values are negative and others positive the crystal is hyperbolic, and guides light on cones. These are the ranges over which the number of negative values stays the same, leaving out those narrower than 3 cm⁻¹:

| From (cm⁻¹) | To (cm⁻¹) | Signs |
| --- | --- | --- |
| 37 | 45 | two negative |
| 85 | 90 | two negative |
| 184 | 188 | one principal value negative |
| 234 | 243 | two negative |
| 282 | 288 | all three negative |
| 288 | 293 | one principal value negative |
| 305 | 313 | two negative |
| 316 | 323 | two negative |
| 323 | 372 | all three negative |
| 372 | 384 | two negative |
| 384 | 427 | all three negative |
| 431 | 451 | one principal value negative |

A flat face binds a surface polariton near where ε rises through −1, and a small sphere resonates where it rises through −2. Taking each axis as if it were isotropic, and leaving out crossings that lie within 1 cm⁻¹ of a mode with strength along that axis:

| Axis | ε = −1 (cm⁻¹) | ε = −2 (cm⁻¹) |
| --- | --- | --- |
| x | 45, 89, 130, 243, 288, 313, 400 | 44, 88, 242, 287, 313, 382 |
| y | 45, 89, 130, 243, 288, 313, 400 | 44, 88, 242, 287, 313, 382 |
| z | 84, 188, 293, 369, 421, 435 | 84, 188, 292, 366, 410, 433 |

With a break of under 0.5 cm⁻¹ taken as none, the widest band in which ε is under −1 is 315.9–399.6 cm⁻¹ along x, 315.9–399.6 cm⁻¹ along y and 323.0–369.1 cm⁻¹ along z. Such a band can end within 1 cm⁻¹ of a mode, and so at a crossing that the table leaves out.

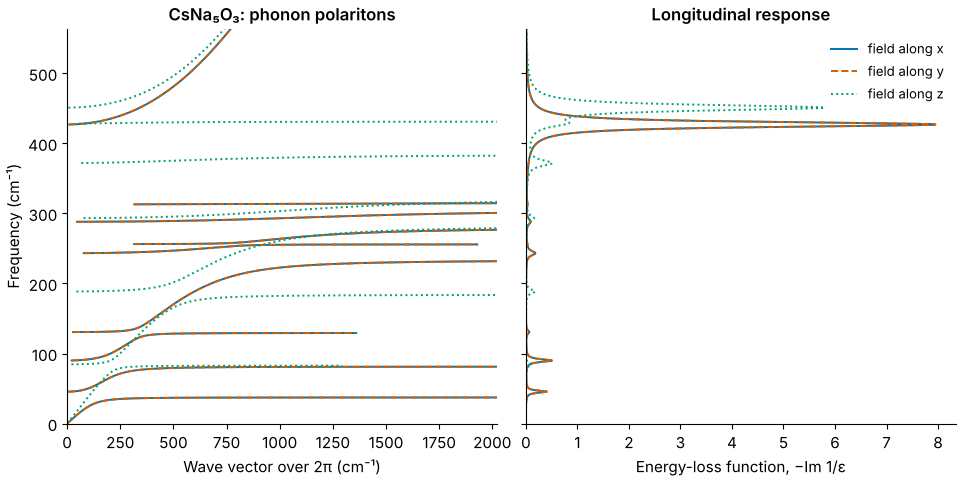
Left: the dispersion of light in polymorph S1 of CsNa5O3, without damping, for a field along each Cartesian axis. No wave travels where a curve is missing. Right: the energy-loss function with the assumed widths, which peaks at the longitudinal frequencies.

The widest ranges over which it is hyperbolic without a break, on a grid with steps of 0.09 cm⁻¹, are 431–451, 372–384 and 234–243 cm⁻¹.
